# Isotope shifts of the vibrations: K4TlSb6AuO18, polymorph F1

The nominal charges in K4TlSb6AuO18 are K +1, Tl +1, Sb +5, Au +1 and O -2.

## Ordering F1-14 (P1)

It stands for 64% of the polymorph at 300 K. Its modes are its own, so what follows isn't averaged with other orderings.

The modes are from r²SCAN+rVV10, in our DFT code.

Changing an isotope changes the masses and leaves the force constants alone, so the shifts show which atoms each line belongs to. The dynamical matrix was built again from the force constants that were calculated for the vibrations at Γ, with each of the elements below in turn given another mass, and modes were paired by the overlap of their eigenvectors. A star marks a pair whose squared overlap is under 0.7, where the new mass mixes neighbouring modes and the shift means little. The masses are physical constants.

| Element | Usual mass (amu) | Substituted mass (amu) |
| --- | --- | --- |
| O | 15.999 | 17.999 |
| K | 39.098 | 40.962 |
| Sb | 121.760 | 122.904 |

| cm⁻¹ | Symmetry | O's share (%), and shift with ¹⁸O (cm⁻¹) | K's share (%), and shift with ⁴¹K (cm⁻¹) | Sb's share (%), and shift with ¹²³Sb (cm⁻¹) |
| --- | --- | --- | --- | --- |
| 36.6 | A | 5, -0.12 | 9, -0.08 | 14, -0.02 |
| 38.5 | A | 17, -0.42 | 4, -0.04 | 46, -0.08 |
| 41.8 | A | 18, -0.47 | 4, -0.04 | 49, -0.10 |
| 45.2 | A | 9, -0.23 | 4, -0.04 | 23, -0.05 |
| 52.6 | A | 4, -0.14 | 8, -0.10 | 11, -0.03 |
| 56.2 | A | 6, -0.19 | 1, -0.02 | 15, -0.04 |
| 62.9 | A | 5, -0.21 | 3, -0.05 | 10, -0.03 |
| 65.5 | A | 6, -0.26 | 5, -0.07 | 13, -0.04 |
| 67.7 | A | 4, -0.17 | 16, -0.26 | 8, -0.03 |
| 71.3 | A | 4, -0.20 | 3, -0.06 | 9, -0.03 |
| 73.7 | A | 6, -0.26 | 11, -0.21 | 13, -0.05 |
| 78.7 | A | 8, -0.39 | 25, -0.48 | 17, -0.06 |
| 81.3 | A | 9, -0.45 | 14, -0.30 | 19, -0.07 |
| 83.1 | A | 13, -0.67 | 45, -0.86 | 25, -0.10 |
| 86.4 | A | 7, -0.40 | 49, -1.00 | 15, -0.06 |
| 89.6 | A | 15, -0.83 | 26, -0.53 | 35, -0.15 |
| 92.0 | A | 13, -0.74 | 52, -1.15 | 25, -0.11 |
| 94.8 | A | 18, -1.04 | 30, -0.66 | 40, -0.18 |
| 98.1 | A | 18, -1.11 | 29, -0.65 | 48, -0.22 |
| 103.3 | A | 19, -1.22 | 28, -0.68 | 43, -0.21 |
| 107.9 | A | 14, -1.02 | 48, -1.30 | 33, -0.17 |
| 110.0 | A | 16, -1.26* | 39, -1.17 | 38, -0.23 |
| 110.2 | A | 16, -0.92* | 32, -0.62 | 49, -0.22 |
| 111.2 | A | 13, -0.88 | 6, -0.12 | 79, -0.41 |
| 112.3 | A | 12, -0.85 | 5, -0.14 | 82, -0.43 |
| 113.7 | A | 13, -0.99 | 13, -0.36 | 72, -0.39 |
| 114.7 | A | 16, -1.10 | 8, -0.22 | 73, -0.40 |
| 115.5 | A | 16, -1.08 | 15, -0.34 | 62, -0.33 |
| 123.6 | A | 20, -1.60 | 30, -0.96 | 44, -0.26 |
| 124.5 | A | 7, -0.55 | 82, -2.37 | 8, -0.04 |
| 126.6 | A | 9, -0.73 | 72, -2.07 | 16, -0.10 |
| 128.3 | A | 12, -0.96 | 73, -2.15 | 14, -0.08 |
| 129.3 | A | 9, -0.78 | 73, -2.16 | 16, -0.09 |
| 131.3 | A | 11, -0.92 | 64, -1.94 | 23, -0.14 |
| 132.8 | A | 7, -0.56 | 77, -2.30 | 15, -0.09 |
| 134.4 | A | 7, -0.61 | 77, -2.37 | 14, -0.09 |
| 138.7 | A | 8, -0.74 | 78, -2.50 | 11, -0.07 |
| 142.6 | A | 11, -0.99 | 71, -2.35 | 17, -0.11 |
| 150.4 | A | 14, -1.36 | 37, -1.44 | 25, -0.17 |
| 153.5 | A | 10, -1.05 | 60, -2.23 | 15, -0.11 |
| 155.5 | A | 8, -0.85 | 37, -1.65 | 52, -0.40 |
| 159.0 | A | 8, -0.81 | 28, -1.03* | 62, -0.45 |
| 160.4 | A | 18, -2.01 | 57, -2.19 | 24, -0.19 |
| 160.9 | A | 18, -1.88 | 65, -2.36* | 15, -0.11 |
| 162.8 | A | 14, -1.61 | 36, -1.41 | 45, -0.34 |
| 164.4 | A | 18, -1.95 | 63, -2.36 | 18, -0.14 |
| 165.1 | A | 18, -1.61 | 45, -1.54 | 29, -0.22 |
| 167.0 | A | 16, -1.67 | 61, -2.28 | 22, -0.17 |
| 169.1 | A | 8, -1.08 | 88, -3.40 | 4, -0.03 |
| 170.1 | A | 11, -1.25 | 81, -3.09 | 8, -0.06 |
| 172.6 | A | 22, -2.20 | 43, -1.65 | 21, -0.17 |
| 178.6 | A | 20, -2.33 | 66, -2.69 | 11, -0.09 |
| 188.4 | A | 45, -5.81 | 22, -1.14 | 31, -0.27 |
| 192.5 | A | 41, -5.05* | 17, -0.74 | 40, -0.36 |
| 194.6 | A | 53, -6.21 | 9, -0.42 | 37, -0.34 |
| 196.3 | A | 41, -5.49 | 17, -0.67 | 42, -0.38 |
| 198.9 | A | 39, -4.67 | 14, -0.60 | 47, -0.43 |
| 200.0 | A | 52, -7.39* | 10, -0.44 | 37, -0.35 |
| 201.7 | A | 50, -6.82* | 11, -0.49 | 38, -0.36 |
| 203.6 | A | 58, -7.58* | 10, -0.48 | 31, -0.30 |
| 204.2 | A | 53, -6.91* | 11, -0.50 | 36, -0.34 |
| 207.7 | A | 78, -9.06* | 14, -0.66 | 8, -0.08 |
| 209.4 | A | 67, -7.84* | 13, -0.56 | 19, -0.18 |
| 211.2 | A | 65, -7.60 | 11, -0.52 | 23, -0.23 |
| 214.6 | A | 67, -7.71 | 15, -0.66 | 18, -0.18 |
| 215.3 | A | 72, -7.98 | 12, -0.53 | 16, -0.16 |
| 220.9 | A | 78, -9.28 | 9, -0.44 | 12, -0.12 |
| 224.9 | A | 69, -8.70 | 14, -0.71 | 16, -0.17 |
| 226.0 | A | 67, -8.25 | 15, -0.75 | 18, -0.19 |
| 231.6 | A | 73, -9.18 | 13, -0.66 | 14, -0.15 |
| 233.4 | A | 76, -9.77 | 13, -0.66 | 11, -0.12 |
| 239.8 | A | 81, -10.94 | 11, -0.57 | 8, -0.09 |
| 242.7 | A | 76, -10.86* | 10, -0.52 | 14, -0.15 |
| 244.2 | A | 85, -11.05* | 9, -0.46 | 6, -0.07 |
| 247.5 | A | 82, -11.51 | 7, -0.41 | 10, -0.12 |
| 252.0 | A | 87, -12.60 | 5, -0.27 | 7, -0.08 |
| 257.2 | A | 77, -11.06 | 11, -0.62 | 10, -0.12 |
| 259.2 | A | 77, -11.33 | 7, -0.39 | 12, -0.14 |
| 263.4 | A | 81, -12.09 | 10, -0.57 | 8, -0.10 |
| 266.0 | A | 84, -12.94 | 8, -0.50 | 7, -0.09 |
| 271.0 | A | 50, -10.53* | 5, -0.31 | 44, -0.57 |
| 272.9 | A | 53, -7.74* | 6, -0.35 | 41, -0.53 |
| 274.4 | A | 55, -7.31* | 4, -0.24 | 39, -0.47 |
| 282.7 | A | 46, -7.87 | 3, -0.18 | 51, -0.67 |
| 286.2 | A | 50, -8.25 | 3, -0.18 | 47, -0.63 |
| 295.6 | A | 38, -8.93* | 1, -0.05 | 61, -0.86 |
| 297.9 | A | 50, -12.09* | 1, -0.06 | 49, -0.72 |
| 299.1 | A | 54, -9.82* | 1, -0.04 | 46, -0.63 |
| 299.8 | A | 60, -11.58* | 1, -0.05 | 39, -0.56 |
| 304.7 | A | 64, -11.39 | 1, -0.09 | 35, -0.49 |
| 306.1 | A | 65, -11.65 | 2, -0.12 | 33, -0.46 |
| 307.4 | A | 55, -10.90* | 1, -0.10 | 44, -0.63 |
| 308.7 | A | 53, -8.14* | 1, -0.09 | 46, -0.74 |
| 309.1 | A | 54, -10.67* | 2, -0.14 | 43, -0.55 |
| 309.8 | A | 64, -11.64 | 1, -0.09 | 35, -0.49 |
| 313.3 | A | 58, -10.61* | 1, -0.08 | 40, -0.60 |
| 314.0 | A | 43, -3.08* | 1, -0.07 | 56, -0.78 |
| 316.1 | A | 59, -6.94* | 1, -0.05 | 39, -0.54 |
| 318.4 | A | 70, -10.11* | 0, -0.03 | 29, -0.42 |
| 320.8 | A | 75, -14.55* | 2, -0.16 | 22, -0.33 |
| 323.9 | A | 72, -11.89 | 0, -0.02 | 25, -0.37 |
| 367.0 | A | 83, -17.04 | 0, -0.04 | 17, -0.28 |
| 372.1 | A | 81, -16.72 | 1, -0.05 | 19, -0.32 |
| 376.4 | A | 73, -15.32 | 1, -0.05 | 25, -0.44 |
| 383.4 | A | 73, -15.52 | 1, -0.05 | 25, -0.45 |
| 463.3 | A | 97, -25.78 | 0, 0.00 | 3, -0.06 |
| 465.0 | A | 98, -26.06 | 0, -0.01 | 2, -0.04 |
| 469.0 | A | 99, -26.43 | 0, 0.00 | 1, -0.03 |
| 471.3 | A | 99, -26.69 | 0, 0.00 | 1, -0.02 |
| 480.1 | A | 99, -27.11 | 0, 0.00 | 1, -0.03 |
| 482.7 | A | 98, -27.21 | 0, 0.00 | 1, -0.03 |
| 487.4 | A | 98, -27.39 | 0, 0.00 | 2, -0.04 |
| 489.5 | A | 99, -27.63 | 0, 0.00 | 1, -0.03 |
| 503.1 | A | 91, -26.11 | 0, -0.02 | 9, -0.21 |
| 504.2 | A | 90, -25.81 | 0, -0.02 | 10, -0.23 |
| 506.4 | A | 91, -26.38 | 0, -0.02 | 8, -0.20 |
| 508.6 | A | 92, -26.70 | 0, -0.02 | 8, -0.19 |
| 520.1 | A | 89, -26.51 | 0, -0.01 | 11, -0.26 |
| 522.9 | A | 91, -27.44 | 0, -0.01 | 9, -0.22 |
| 524.2 | A | 90, -26.70 | 0, -0.01 | 10, -0.25 |
| 525.3 | A | 92, -27.61 | 0, -0.01 | 7, -0.18 |
| 529.5 | A | 86, -26.15 | 0, -0.01 | 14, -0.34 |
| 533.2 | A | 90, -27.41 | 0, -0.01 | 10, -0.24 |
| 535.4 | A | 91, -28.14 | 0, -0.01 | 9, -0.23 |
| 536.3 | A | 88, -27.01 | 0, 0.00 | 12, -0.30 |
| 538.9 | A | 91, -27.90 | 0, -0.01 | 8, -0.21 |
| 539.3 | A | 89, -27.23 | 0, -0.01 | 11, -0.26 |
| 542.2 | A | 88, -27.29 | 0, -0.01 | 12, -0.29 |
| 543.6 | A | 89, -27.56* | 0, -0.01 | 11, -0.27 |
| 544.9 | A | 89, -27.37* | 0, -0.01 | 11, -0.27 |
| 546.0 | A | 90, -27.91 | 0, -0.01 | 10, -0.25 |
| 550.1 | A | 89, -27.93 | 0, -0.01 | 10, -0.26 |
| 550.8 | A | 88, -27.64 | 0, -0.01 | 12, -0.31 |
| 552.6 | A | 89, -28.00 | 0, -0.01 | 11, -0.27 |
| 556.0 | A | 89, -28.03 | 0, -0.02 | 11, -0.28 |
| 560.4 | A | 89, -28.57 | 0, -0.01 | 11, -0.28 |
| 563.4 | A | 88, -28.60 | 0, -0.01 | 11, -0.30 |
| 565.4 | A | 94, -30.35 | 0, 0.00 | 5, -0.14 |
| 569.6 | A | 95, -31.01 | 0, 0.00 | 5, -0.13 |
| 571.8 | A | 96, -31.10 | 0, 0.00 | 4, -0.11 |
| 572.2 | A | 96, -31.06 | 0, 0.00 | 4, -0.11 |
| 577.1 | A | 97, -31.88 | 0, -0.01 | 3, -0.08 |
| 578.9 | A | 96, -31.79 | 0, 0.00 | 4, -0.10 |
| 582.1 | A | 97, -32.27 | 0, -0.01 | 3, -0.07 |
| 584.0 | A | 96, -32.14 | 0, 0.00 | 4, -0.11 |
| 592.3 | A | 83, -27.54 | 0, -0.01 | 17, -0.45 |
| 602.2 | A | 95, -32.60 | 0, 0.00 | 5, -0.14 |
| 607.6 | A | 95, -32.72 | 0, 0.00 | 5, -0.15 |
| 638.2 | A | 93, -33.92 | 0, -0.01 | 7, -0.20 |
| 641.4 | A | 96, -35.18 | 0, -0.01 | 4, -0.13 |
| 644.6 | A | 95, -34.99 | 0, -0.01 | 5, -0.16 |
| 645.4 | A | 96, -35.43 | 0, -0.01 | 4, -0.13 |
| 646.7 | A | 95, -35.42 | 0, -0.01 | 5, -0.14 |
| 648.3 | A | 96, -35.50 | 0, -0.01 | 4, -0.12 |
| 649.4 | A | 96, -35.80 | 0, -0.03 | 3, -0.10 |
| 651.2 | A | 95, -35.42 | 0, -0.01 | 5, -0.16 |
| 652.4 | A | 97, -35.87* | 0, -0.02 | 3, -0.10 |
| 653.4 | A | 97, -36.16 | 0, -0.03 | 3, -0.09 |
| 656.4 | A | 95, -35.79 | 0, -0.02 | 5, -0.15 |
| 658.1 | A | 96, -36.19 | 0, -0.02 | 4, -0.13 |
| 659.0 | A | 96, -35.95* | 0, -0.02 | 4, -0.13 |
| 660.1 | A | 96, -35.91 | 0, -0.02 | 4, -0.11 |
| 661.0 | A | 96, -36.06 | 0, -0.03 | 4, -0.13 |
| 662.3 | A | 94, -35.81 | 0, -0.01 | 6, -0.17 |
| 664.0 | A | 95, -35.83* | 0, -0.01 | 5, -0.16 |
| 664.9 | A | 95, -35.94* | 0, -0.01 | 5, -0.15 |
| 665.5 | A | 94, -35.92* | 0, -0.02 | 5, -0.17 |
| 666.8 | A | 93, -35.07* | 0, -0.02 | 7, -0.20 |
| 668.0 | A | 96, -36.46* | 0, -0.02 | 4, -0.11 |
| 670.8 | A | 95, -36.12 | 0, -0.02 | 5, -0.15 |
| 671.0 | A | 94, -35.78 | 0, -0.01 | 6, -0.19 |
| 673.8 | A | 94, -36.10 | 0, -0.02 | 6, -0.18 |
| 677.4 | A | 92, -34.98 | 0, -0.01 | 8, -0.25 |
| 692.5 | A | 98, -38.50 | 0, -0.01 | 2, -0.06 |
| 700.7 | A | 98, -39.22 | 0, -0.01 | 1, -0.02 |
| 708.3 | A | 97, -39.17 | 0, -0.02 | 1, -0.03 |
| 711.4 | A | 97, -39.13 | 0, -0.01 | 3, -0.09 |

For a small change of mass, or a mode that the element dominates, and unless the mode mixes with a near one of its own symmetry, a shift is close to ω[√(1 − s(1 − m/m′)) − 1], where m and m′ are the two masses and s is the element's share of the kinetic energy. That is exact for a diatomic molecule, and for any mode to first order in the change of mass. For the mode at 701 cm⁻¹ (A) with ¹⁸O that is 700.7 × [√(1 − 0.980 × 0.1111) − 1] = -39.25 cm⁻¹, against -39.22 from the whole matrix. The shifts are harmonic, and leave out the change of volume and the disorder of a mixture of isotopes.

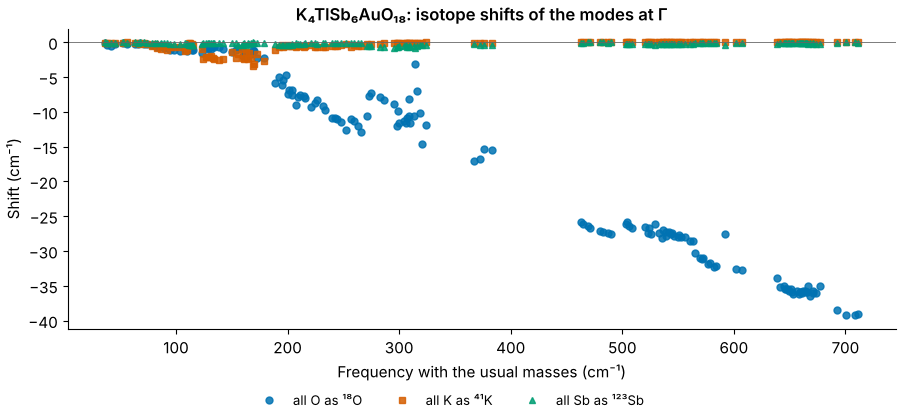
How far each real mode at Γ of ordering F1-14 (P1) moves when all atoms of one element are given another isotope's mass.

## Ordering F1-3 (P1)

It stands for 26% of the polymorph at 300 K. Its modes are its own, so what follows isn't averaged with other orderings.

The modes are from r²SCAN+rVV10, in our DFT code.

Changing an isotope changes the masses and leaves the force constants alone, so the shifts show which atoms each line belongs to. The dynamical matrix was built again from the force constants that were calculated for the vibrations at Γ, with each of the elements below in turn given another mass, and modes were paired by the overlap of their eigenvectors. A star marks a pair whose squared overlap is under 0.7, where the new mass mixes neighbouring modes and the shift means little. The masses are physical constants.

| Element | Usual mass (amu) | Substituted mass (amu) |
| --- | --- | --- |
| O | 15.999 | 17.999 |
| K | 39.098 | 40.962 |
| Sb | 121.760 | 122.904 |

| cm⁻¹ | Symmetry | O's share (%), and shift with ¹⁸O (cm⁻¹) | K's share (%), and shift with ⁴¹K (cm⁻¹) | Sb's share (%), and shift with ¹²³Sb (cm⁻¹) |
| --- | --- | --- | --- | --- |
| 35.4 | A | 11, -0.24 | 3, -0.03 | 29, -0.05 |
| 40.8 | A | 24, -0.59 | 3, -0.03 | 63, -0.12 |
| 45.4 | A | 4, -0.12 | 15, -0.16 | 12, -0.03 |
| 48.8 | A | 13, -0.38 | 11, -0.13 | 34, -0.08 |
| 51.1 | A | 3, -0.10 | 2, -0.03 | 7, -0.02 |
| 56.9 | A | 5, -0.17 | 1, -0.02 | 13, -0.04 |
| 60.3 | A | 4, -0.17 | 12, -0.18 | 8, -0.02 |
| 65.8 | A | 4, -0.19 | 13, -0.21 | 8, -0.02 |
| 66.5 | A | 5, -0.20 | 10, -0.16 | 10, -0.03 |
| 68.2 | A | 4, -0.19 | 6, -0.10 | 11, -0.03 |
| 71.4 | A | 4, -0.17 | 7, -0.12 | 7, -0.02 |
| 72.6 | A | 4, -0.17 | 10, -0.17 | 10, -0.03 |
| 81.4 | A | 9, -0.50 | 45, -0.88 | 23, -0.09 |
| 84.3 | A | 11, -0.59 | 42, -0.87 | 21, -0.08 |
| 85.0 | A | 10, -0.56 | 46, -0.91 | 19, -0.08 |
| 87.1 | A | 12, -0.62 | 28, -0.57 | 28, -0.11 |
| 91.2 | A | 15, -0.84 | 46, -1.00 | 31, -0.13 |
| 94.0 | A | 15, -0.90 | 42, -0.95 | 35, -0.16 |
| 95.2 | A | 16, -0.91 | 36, -0.75 | 35, -0.16 |
| 99.0 | A | 20, -1.16 | 20, -0.45 | 47, -0.22 |
| 101.6 | A | 21, -1.31 | 20, -0.48 | 54, -0.26 |
| 108.8 | A | 17, -1.16 | 35, -0.90 | 43, -0.22 |
| 111.0 | A | 15, -1.17 | 9, -0.29 | 73, -0.39 |
| 111.6 | A | 13, -0.95* | 6, -0.17 | 79, -0.41 |
| 111.9 | A | 17, -0.98* | 15, -0.32 | 63, -0.32 |
| 113.6 | A | 12, -0.88 | 4, -0.14 | 83, -0.44 |
| 114.2 | A | 13, -0.91 | 7, -0.19 | 76, -0.41 |
| 117.2 | A | 16, -1.13 | 35, -0.97 | 44, -0.24 |
| 120.8 | A | 19, -1.46 | 33, -1.01 | 44, -0.25 |
| 125.0 | A | 10, -0.75 | 79, -2.22 | 10, -0.06 |
| 127.5 | A | 9, -0.78 | 76, -2.25 | 11, -0.07 |
| 128.8 | A | 10, -0.86 | 70, -2.05 | 18, -0.11 |
| 128.9 | A | 9, -0.73 | 78, -2.32 | 12, -0.07 |
| 132.1 | A | 8, -0.66 | 78, -2.38 | 13, -0.08 |
| 133.2 | A | 8, -0.70 | 76, -2.35 | 14, -0.09 |
| 134.1 | A | 9, -0.73 | 68, -2.09 | 20, -0.12 |
| 139.2 | A | 9, -0.79 | 65, -2.11 | 24, -0.16 |
| 142.0 | A | 12, -1.06 | 72, -2.37 | 14, -0.10 |
| 150.7 | A | 13, -1.31 | 37, -1.39 | 23, -0.17 |
| 155.0 | A | 11, -1.14 | 47, -1.89 | 28, -0.22 |
| 158.1 | A | 8, -0.92 | 16, -0.79 | 73, -0.53 |
| 160.6 | A | 19, -1.91 | 53, -1.87 | 27, -0.20 |
| 161.6 | A | 14, -1.72 | 39, -2.00* | 44, -0.37 |
| 162.7 | A | 11, -0.99 | 45, -1.23* | 44, -0.29 |
| 163.3 | A | 21, -2.24 | 55, -2.32* | 21, -0.16 |
| 164.3 | A | 17, -1.61 | 52, -1.63 | 25, -0.18 |
| 167.2 | A | 18, -1.98 | 61, -2.47 | 18, -0.14 |
| 168.9 | A | 9, -1.22 | 83, -3.27 | 7, -0.06 |
| 169.6 | A | 8, -0.90 | 87, -3.19 | 4, -0.03 |
| 171.2 | A | 19, -1.74 | 53, -2.01 | 18, -0.14 |
| 177.4 | A | 25, -2.79 | 61, -2.45 | 11, -0.09 |
| 183.1 | A | 24, -3.17 | 56, -2.50 | 19, -0.16 |
| 191.0 | A | 33, -4.22 | 26, -1.34 | 37, -0.34 |
| 194.0 | A | 44, -5.65 | 13, -0.54 | 41, -0.38 |
| 196.6 | A | 44, -5.67 | 25, -1.06 | 31, -0.28 |
| 197.3 | A | 53, -6.82* | 13, -0.56 | 34, -0.31 |
| 198.6 | A | 45, -6.10* | 12, -0.51 | 43, -0.40 |
| 200.0 | A | 48, -5.81* | 10, -0.46 | 41, -0.38 |
| 201.5 | A | 49, -6.27 | 8, -0.38 | 42, -0.40 |
| 203.7 | A | 61, -7.85* | 14, -0.61 | 24, -0.24 |
| 205.9 | A | 60, -8.33* | 10, -0.46 | 30, -0.28 |
| 209.9 | A | 77, -8.63* | 8, -0.42 | 15, -0.14 |
| 210.7 | A | 66, -8.05* | 16, -0.80 | 17, -0.17 |
| 211.3 | A | 62, -6.53* | 12, -0.50 | 25, -0.24 |
| 215.6 | A | 57, -6.73* | 20, -0.92 | 23, -0.23 |
| 217.2 | A | 64, -6.95* | 16, -0.74 | 18, -0.18 |
| 222.1 | A | 78, -9.59 | 10, -0.49 | 12, -0.12 |
| 225.3 | A | 68, -8.29 | 15, -0.73 | 17, -0.18 |
| 227.0 | A | 68, -8.39 | 17, -0.83 | 15, -0.16 |
| 234.0 | A | 79, -10.09 | 10, -0.50 | 12, -0.13 |
| 236.4 | A | 80, -10.60 | 10, -0.52 | 10, -0.11 |
| 242.2 | A | 78, -10.74 | 14, -0.74 | 8, -0.09 |
| 243.8 | A | 74, -9.93 | 12, -0.63 | 14, -0.16 |
| 247.4 | A | 86, -12.09 | 6, -0.33 | 7, -0.08 |
| 249.6 | A | 82, -11.63 | 8, -0.46 | 9, -0.11 |
| 252.2 | A | 87, -12.56 | 5, -0.27 | 7, -0.08 |
| 258.9 | A | 78, -11.32 | 12, -0.66 | 8, -0.10 |
| 260.7 | A | 78, -11.53 | 7, -0.39 | 11, -0.14 |
| 263.7 | A | 82, -12.23 | 10, -0.59 | 7, -0.09 |
| 266.6 | A | 84, -12.92 | 8, -0.47 | 8, -0.10 |
| 271.7 | A | 49, -5.97* | 5, -0.29 | 46, -0.59 |
| 274.3 | A | 60, -12.75* | 6, -0.33 | 33, -0.48 |
| 275.2 | A | 50, -6.97 | 4, -0.24 | 46, -0.53 |
| 281.6 | A | 44, -7.53 | 3, -0.18 | 53, -0.69 |
| 287.6 | A | 52, -8.60 | 3, -0.20 | 45, -0.60 |
| 297.1 | A | 37, -8.84* | 1, -0.05 | 63, -0.89 |
| 298.6 | A | 50, -11.87* | 1, -0.05 | 49, -0.71 |
| 300.3 | A | 51, -9.29* | 1, -0.06 | 48, -0.68 |
| 300.5 | A | 60, -12.07 | 1, -0.05 | 40, -0.57 |
| 304.5 | A | 63, -11.20 | 1, -0.09 | 36, -0.51 |
| 306.3 | A | 65, -11.78 | 2, -0.13 | 33, -0.47 |
| 307.4 | A | 50, -8.73* | 1, -0.10 | 49, -0.68 |
| 308.9 | A | 66, -11.98 | 2, -0.14 | 32, -0.47 |
| 309.6 | A | 51, -8.81* | 1, -0.09 | 47, -0.67 |
| 311.0 | A | 62, -11.38* | 1, -0.09 | 37, -0.52 |
| 313.6 | A | 44, -6.45* | 1, -0.04 | 55, -0.79 |
| 314.9 | A | 59, -11.64* | 2, -0.11 | 40, -0.57 |
| 317.2 | A | 64, -6.97* | 1, -0.05 | 34, -0.48 |
| 318.8 | A | 71, -10.20* | 0, -0.02 | 29, -0.42 |
| 323.3 | A | 76, -11.61* | 3, -0.18 | 22, -0.32 |
| 324.8 | A | 72, -12.08 | 0, -0.02 | 24, -0.36 |
| 368.7 | A | 83, -17.15 | 0, -0.04 | 17, -0.29 |
| 372.3 | A | 79, -16.38 | 1, -0.04 | 20, -0.35 |
| 377.2 | A | 75, -15.76 | 1, -0.05 | 23, -0.41 |
| 384.0 | A | 73, -15.60 | 1, -0.06 | 25, -0.44 |
| 463.4 | A | 97, -25.82 | 0, 0.00 | 2, -0.05 |
| 466.5 | A | 98, -26.23 | 0, 0.00 | 2, -0.04 |
| 470.2 | A | 99, -26.52 | 0, 0.00 | 1, -0.03 |
| 472.7 | A | 99, -26.73 | 0, 0.00 | 1, -0.02 |
| 479.6 | A | 99, -27.03 | 0, 0.00 | 1, -0.03 |
| 483.8 | A | 99, -27.31 | 0, 0.00 | 1, -0.03 |
| 487.9 | A | 98, -27.39 | 0, 0.00 | 2, -0.04 |
| 489.4 | A | 99, -27.64 | 0, 0.00 | 1, -0.02 |
| 504.3 | A | 90, -26.01 | 0, -0.02 | 9, -0.22 |
| 506.1 | A | 90, -25.96 | 0, -0.02 | 10, -0.23 |
| 508.9 | A | 91, -26.54 | 0, -0.02 | 8, -0.20 |
| 511.3 | A | 92, -26.88 | 0, -0.02 | 8, -0.19 |
| 519.6 | A | 89, -26.58 | 0, -0.01 | 10, -0.25 |
| 523.6 | A | 90, -27.15 | 0, -0.01 | 10, -0.24 |
| 526.0 | A | 91, -27.35 | 0, -0.01 | 9, -0.21 |
| 527.0 | A | 90, -27.09 | 0, -0.01 | 10, -0.24 |
| 530.3 | A | 87, -26.57 | 0, -0.01 | 13, -0.31 |
| 532.3 | A | 90, -27.57* | 0, -0.01 | 10, -0.25 |
| 533.6 | A | 88, -27.10* | 0, -0.01 | 12, -0.30 |
| 534.5 | A | 91, -27.17* | 0, -0.01 | 9, -0.21 |
| 536.5 | A | 90, -27.35 | 0, -0.01 | 10, -0.26 |
| 539.1 | A | 91, -27.89 | 0, -0.01 | 9, -0.23 |
| 542.8 | A | 89, -27.58 | 0, -0.01 | 11, -0.27 |
| 543.4 | A | 90, -27.48 | 0, -0.01 | 10, -0.26 |
| 544.1 | A | 88, -27.10 | 0, -0.01 | 12, -0.30 |
| 547.2 | A | 90, -28.18 | 0, -0.01 | 9, -0.24 |
| 549.8 | A | 89, -27.78 | 0, -0.01 | 11, -0.29 |
| 550.2 | A | 88, -27.42 | 0, -0.01 | 12, -0.30 |
| 551.8 | A | 90, -28.02 | 0, -0.01 | 10, -0.25 |
| 556.6 | A | 89, -28.37 | 0, -0.01 | 11, -0.29 |
| 557.7 | A | 89, -28.32 | 0, -0.01 | 11, -0.28 |
| 560.9 | A | 88, -27.94 | 0, -0.01 | 12, -0.30 |
| 567.6 | A | 94, -30.73 | 0, 0.00 | 5, -0.15 |
| 568.3 | A | 95, -30.73 | 0, -0.01 | 5, -0.13 |
| 572.4 | A | 97, -31.78 | 0, -0.01 | 3, -0.07 |
| 574.5 | A | 96, -31.35 | 0, 0.00 | 4, -0.11 |
| 578.3 | A | 96, -31.72 | 0, 0.00 | 4, -0.10 |
| 578.9 | A | 97, -32.05 | 0, -0.01 | 3, -0.07 |
| 583.0 | A | 98, -32.46 | 0, -0.01 | 2, -0.06 |
| 586.0 | A | 93, -31.69 | 0, -0.01 | 7, -0.19 |
| 591.2 | A | 84, -27.32 | 0, 0.00 | 16, -0.44 |
| 603.6 | A | 95, -32.58 | 0, 0.00 | 5, -0.15 |
| 606.2 | A | 95, -32.73 | 0, 0.00 | 5, -0.15 |
| 638.3 | A | 94, -34.28 | 0, -0.01 | 6, -0.18 |
| 643.4 | A | 96, -35.42 | 0, -0.02 | 4, -0.12 |
| 644.7 | A | 95, -35.20* | 0, -0.01 | 5, -0.16 |
| 645.5 | A | 95, -35.27* | 0, -0.01 | 5, -0.15 |
| 646.2 | A | 95, -34.97 | 0, -0.01 | 5, -0.14 |
| 647.4 | A | 95, -35.02 | 0, -0.01 | 5, -0.16 |
| 647.9 | A | 97, -36.09 | 0, -0.02 | 3, -0.08 |
| 650.5 | A | 97, -36.01 | 0, -0.02 | 3, -0.09 |
| 651.1 | A | 96, -35.85 | 0, -0.01 | 4, -0.12 |
| 653.1 | A | 96, -35.75 | 0, -0.02 | 4, -0.12 |
| 655.8 | A | 96, -36.01 | 0, -0.02 | 4, -0.11 |
| 657.4 | A | 95, -35.64 | 0, -0.01 | 5, -0.16 |
| 658.5 | A | 94, -35.37 | 0, -0.01 | 6, -0.19 |
| 660.0 | A | 96, -36.12* | 0, -0.02 | 4, -0.12 |
| 660.7 | A | 95, -35.72 | 0, -0.02 | 5, -0.16 |
| 661.7 | A | 94, -35.79 | 0, -0.02 | 5, -0.17 |
| 663.6 | A | 95, -35.82 | 0, -0.01 | 5, -0.15 |
| 665.0 | A | 95, -35.70* | 0, -0.03 | 5, -0.15 |
| 665.3 | A | 96, -36.75* | 0, -0.02 | 4, -0.12 |
| 667.2 | A | 94, -35.74 | 0, -0.02 | 6, -0.17 |
| 668.5 | A | 94, -35.61 | 0, -0.02 | 6, -0.19 |
| 670.4 | A | 95, -36.39* | 0, -0.01 | 5, -0.16 |
| 670.6 | A | 95, -35.76* | 0, -0.02 | 5, -0.14 |
| 675.0 | A | 94, -35.93 | 0, -0.02 | 6, -0.19 |
| 679.5 | A | 92, -35.29 | 0, -0.01 | 8, -0.24 |
| 690.9 | A | 97, -38.32 | 0, -0.01 | 2, -0.06 |
| 702.1 | A | 98, -39.40 | 0, -0.01 | 1, -0.02 |
| 708.5 | A | 97, -39.30 | 0, -0.02 | 1, -0.02 |
| 711.6 | A | 96, -38.98 | 0, 0.00 | 3, -0.11 |

For a small change of mass, or a mode that the element dominates, and unless the mode mixes with a near one of its own symmetry, a shift is close to ω[√(1 − s(1 − m/m′)) − 1], where m and m′ are the two masses and s is the element's share of the kinetic energy. That is exact for a diatomic molecule, and for any mode to first order in the change of mass. For the mode at 702 cm⁻¹ (A) with ¹⁸O that is 702.1 × [√(1 − 0.982 × 0.1111) − 1] = -39.42 cm⁻¹, against -39.40 from the whole matrix. The shifts are harmonic, and leave out the change of volume and the disorder of a mixture of isotopes.

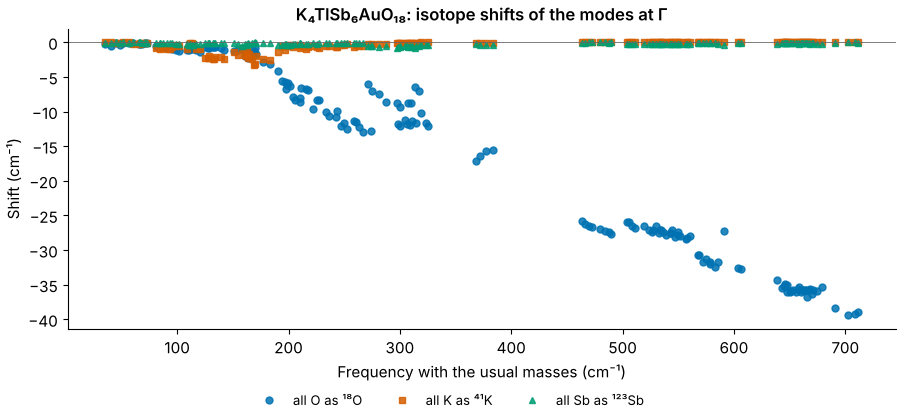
How far each real mode at Γ of ordering F1-3 (P1) moves when all atoms of one element are given another isotope's mass.
